# The electronic properties of each polymorph of KEr3Te3Br18Cl4

The nominal charges in KEr3Te3Br18Cl4 are K +1, Er +3, Te +4, Br -1 and Cl -1. A search with a learned interatomic potential found its low states, of which a few were chosen to stand for the rest. The states were relaxed in DFT (VASP 6.6.1, r²SCAN+rVV10, PAW, a cutoff of 600 eV, no spin-orbit coupling and no U), keeping their symmetry. They were picked by the potential's energies, as the lowest states of the close polymorphs and of some unlike ones, with samples of the orderings, so some low states are left out. The relaxations used a coarser k-mesh than the final energies and bands. The 4f electrons of Er were held in the core. A structure is given by its space group, its conventional cell in Å and degrees, and one atom of each site, with its Wyckoff position and fractional coordinates. Wave vectors and meshes refer to the primitive cell that was calculated, which isn't always the one printed. An atom's neighbours are those within 1.2 times the distance of its nearest, with each distance scaled by the two atoms' covalent radii, and any within the sum of those radii.

The states, with their space group (at a looser tolerance than in the listed structures), their energy in meV per atom above the lowest in DFT and in the learned potential, their volume in Å³/atom, and their r²SCAN+rVV10 gap in eV:
F2-1 (one ordering of polymorph F1), Cc: 0.0, 0.0, 33.65, 2.27
F1-1 (one ordering of polymorph F1), P1: 0.0, 0.0, 33.65, 2.27
F1-117 (an ordering of polymorph F1), P1: +1.6, +1.2, 33.83, 2.26
F2-256 (an ordering of polymorph F1), P1: +3.4, +2.8, 34.03, 2.26
F1-771 (an ordering of polymorph F1), P1: +4.6, +4.3, 34.09, 2.28
S530 (an ordered state of polymorph S542), P1: +7.8, +7.6, 35.11, 2.17
F1-1341 (an ordering of polymorph F1), P1: +8.1, +7.7, 34.06, 2.29
F2-636 (an ordering of polymorph F1), P1: +8.2, +7.7, 34.06, 2.41
S542 (an ordered state), P1: +8.3, +7.8, 35.13, 2.21
F3-1 (one ordering of polymorph F3), P1: +8.7, +6.5, 34.25, 2.36
S620 (an ordered state), P1: +10.2, +9.8, 34.96, 2.27
S644 (an ordered state of polymorph S620), P1: +11.1, +10.4, 35.07, 2.21
F3-361 (an ordering of polymorph F3), P1: +12.5, +10.4, 35.19, 2.49
F1-2238 (an ordering of polymorph F1), P1: +13.9, +12.8, 34.09, 2.24
F2-1031 (an ordering of polymorph F1), P1: +14.0, +13.0, 34.06, 2.32
S628 (an ordered state), P1: +14.4, +10.0, 33.99, 2.59
S619 (an ordered state), P1: +15.7, +9.8, 33.55, 2.52
F3-596 (an ordering of polymorph F3), P1: +15.9, +13.6, 35.68, 2.51
S606 (an ordered state of polymorph S612), P1: +15.9, +9.5, 33.85, 2.63
S612 (an ordered state), P1: +16.0, +9.7, 33.92, 2.65
F3-814 (an ordering of polymorph F3), P1: +19.5, +16.9, 34.86, 2.29
S639 (an ordered state), P1: +20.2, +10.3, 34.46, 2.57
F1-SQS (a special quasirandom structure of polymorph F1), P1: +22.5, +21.3, 34.13, 2.30
S1569 (an ordered state), P1: +23.4, +16.1, 33.64, 2.40
S1362 (an ordered state of polymorph S1022), P1: +28.4, +15.3, 36.44, 2.72

The polymorphs in DFT, with the static energy of the lowest state calculated for each, in meV per atom above the lowest of all and then against the competing mixture:
F1: 0.0, +41.0
S542: +7.8, +48.9
F3: +8.7, +49.7
S620: +10.2, +51.2
S628: +14.4, +55.4
S619: +15.7, +56.7
S612: +15.9, +57.0
S639: +20.2, +61.2
S1569: +23.4, +64.4
S1022: +28.4, +69.3
In static DFT KEr3Te3Br18Cl4 lies 41.0 meV/atom above ErBr3, KEr2Cl7, TeBr4 and K2TeBr6, which are DFT's lowest mixture of the solids that the potential put in a mixture at any temperature. With the potential's free energies shifted by DFT, the lowest polymorph with DFT and its free energy above the products in meV per atom are F1 at +40.1 at 100 K, F1 at +37.2 at 300 K, F1 at +34.1 at 450 K, F1 at +30.3 at 600 K and F1 at +53.1 at 900 K. On that basis, at 100, 300, 450 and 600 K KEr3Te3Br18Cl4 is unstable, and would split into ErBr3, K2TeBr6, KEr2Cl7 and TeBr4; at 900 K it is unstable, and would split into ErBr3, K2TeBr6, KEr2Cl7 and TeBr4 gas.

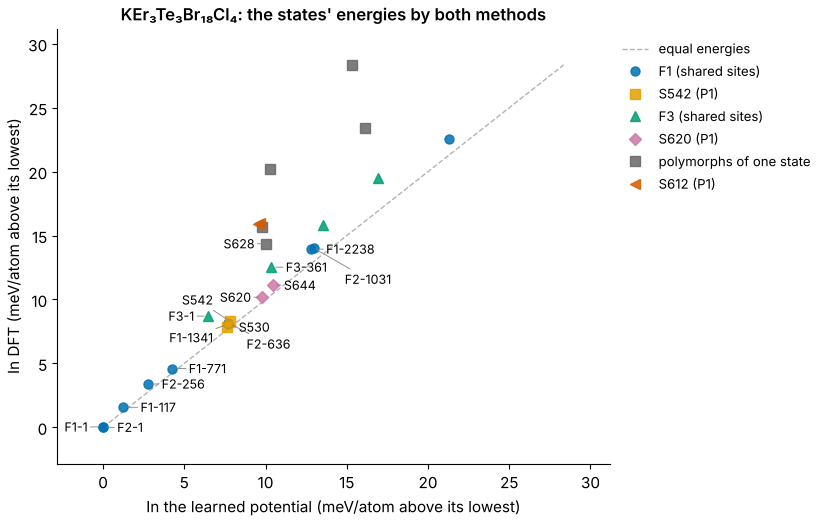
The static energies of the 25 states relaxed in r²SCAN+rVV10 against the learned potential's, by polymorph. Both put F2-1 lowest. After a common shift the two differ by 3.4 meV/atom, as a root mean square.

## Each polymorph's properties

Each polymorph has its own properties, averaged over its own orderings and no others. An ordering's share is the potential's, for all the orderings that it stands for, times the Boltzmann factor of what DFT changes in the energy of its cell. Where one ordering's DFT energy is rough, its polymorph keeps the potential's shares, and DFT moves no weight. An error of 1 meV per atom in a large cell is several kT, so DFT's shares can fall on one ordering by chance, and the average under the potential's own shares follows in brackets. The spread is that over the orderings. The polymorphs' properties are for static structures, with no thermal expansion and no shift of the gap by vibrations.

Polymorph F1 at 100 K: F2-1 100%. That is 1.0 effective orderings, and DFT moved 0.2% of the weight.
volume: 33.65 Å³/atom, spread 0.00 (33.65)
r²SCAN+rVV10 gap: 2.273 eV, spread 0.000 (2.273)
r²SCAN+rVV10 direct gap: 2.339 eV, spread 0.000 (2.339)
mean inverse hole mass: 0.31 per electron mass, spread 0.00 (0.31)
mean inverse electron mass: 0.41 per electron mass

Polymorph F1 at 200 K: F2-1 98%, F2-256 1.8%. That is 1.0 effective orderings, and DFT moved 11% of the weight.
volume: 33.65 Å³/atom, spread 0.05 (33.70)
r²SCAN+rVV10 gap: 2.273 eV, spread 0.002 (2.272)
r²SCAN+rVV10 direct gap: 2.338 eV, spread 0.002 (2.337)
mean inverse hole mass: 0.31 per electron mass, spread 0.00 (0.31)
mean inverse electron mass: 0.41 per electron mass, spread 0.00 (0.41)

Polymorph F1 at 300 K: F1-117 59%, F1-1 34%, F1-771 6.2%. That is 2.1 effective orderings, and DFT moved 13% of the weight.
volume: 33.78 Å³/atom, spread 0.12 (33.81)
r²SCAN+rVV10 gap: 2.264 eV, spread 0.005 (2.264)
r²SCAN+rVV10 direct gap: 2.325 eV, spread 0.005 (2.325)
mean inverse hole mass: 0.31 per electron mass, spread 0.01 (0.32)
mean inverse electron mass: 0.38 per electron mass, spread 0.01 (0.38)

Polymorph F1 at 450 K: F1-117 53%, F1-771 31%, F1-1 10%, F1-1341 5.0%. That is 2.5 effective orderings, and DFT moved 3.5% of the weight.
volume: 33.90 Å³/atom, spread 0.15 (33.91)
r²SCAN+rVV10 gap: 2.269 eV, spread 0.010 (2.269)
r²SCAN+rVV10 direct gap: 2.330 eV, spread 0.010 (2.330)
mean inverse hole mass: 0.31 per electron mass, spread 0.02 (0.31)
mean inverse electron mass: 0.38 per electron mass, spread 0.01 (0.38)

Polymorph F1 at 600 K: F1-771 44%, F1-117 29%, F1-1341 23%, F1-1 3.1%. That is 3.0 effective orderings, and DFT moved 2.5% of the weight.
volume: 33.99 Å³/atom, spread 0.13 (34.00)
r²SCAN+rVV10 gap: 2.276 eV, spread 0.011 (2.276)
r²SCAN+rVV10 direct gap: 2.337 eV, spread 0.012 (2.337)
mean inverse hole mass: 0.30 per electron mass, spread 0.02 (0.30)
mean inverse electron mass: 0.37 per electron mass, spread 0.02 (0.37)

Polymorph F1 at 750 K: F1-1341 41%, F1-771 38%, F1-117 14%, F1-2238 4.8%, F1-1 1.0%. That is 2.9 effective orderings, and DFT moved 4.3% of the weight.
volume: 34.04 Å³/atom, spread 0.10 (34.04)
r²SCAN+rVV10 gap: 2.280 eV, spread 0.013 (2.278)
r²SCAN+rVV10 direct gap: 2.340 eV, spread 0.015 (2.338)
mean inverse hole mass: 0.29 per electron mass, spread 0.02 (0.29)
mean inverse electron mass: 0.36 per electron mass, spread 0.03 (0.36)

Polymorph F1 at 900 K: F1-1341 51%, F1-771 29%, F1-2238 13%, F1-117 7.1%. That is 2.7 effective orderings, and DFT moved 7.6% of the weight.
volume: 34.05 Å³/atom, spread 0.07 (34.06)
r²SCAN+rVV10 gap: 2.279 eV, spread 0.017 (2.276)
r²SCAN+rVV10 direct gap: 2.338 eV, spread 0.021 (2.334)
mean inverse hole mass: 0.29 per electron mass, spread 0.01 (0.29)
mean inverse electron mass: 0.35 per electron mass, spread 0.03 (0.34)

Polymorph F1 at 1050 K: F1-1341 53%, F1-2238 23%, F1-771 20%, F1-117 3.8%. That is 2.7 effective orderings, and DFT moved 10% of the weight.
volume: 34.06 Å³/atom, spread 0.05 (34.07)
r²SCAN+rVV10 gap: 2.275 eV, spread 0.021 (2.271)
r²SCAN+rVV10 direct gap: 2.333 eV, spread 0.026 (2.328)
mean inverse hole mass: 0.29 per electron mass, spread 0.01 (0.29)
mean inverse electron mass: 0.34 per electron mass, spread 0.03 (0.33)

Polymorph F1 at 1200 K: F1-1341 49%, F1-2238 34%, F1-771 14%, F1-117 2.1%. That is 2.6 effective orderings, and DFT moved 10% of the weight.
volume: 34.07 Å³/atom, spread 0.04 (34.07)
r²SCAN+rVV10 gap: 2.271 eV, spread 0.024 (2.266)
r²SCAN+rVV10 direct gap: 2.327 eV, spread 0.029 (2.322)
mean inverse hole mass: 0.29 per electron mass, spread 0.01 (0.29)
mean inverse electron mass: 0.33 per electron mass, spread 0.03 (0.32)

Polymorph F1 at 1500 K: F1-2238 53%, F1-1341 38%, F1-771 7.4%. That is 2.3 effective orderings, and DFT moved 8.1% of the weight.
volume: 34.07 Å³/atom, spread 0.03 (34.08)
r²SCAN+rVV10 gap: 2.262 eV, spread 0.025 (2.258)
r²SCAN+rVV10 direct gap: 2.316 eV, spread 0.030 (2.312)
mean inverse hole mass: 0.29 per electron mass, spread 0.01 (0.29)
mean inverse electron mass: 0.32 per electron mass, spread 0.03 (0.31)

Polymorph F1 at 1800 K: F1-2238 67%, F1-1341 29%, F1-771 4.2%. That is 1.9 effective orderings, and DFT moved 5.8% of the weight.
volume: 34.08 Å³/atom, spread 0.02 (34.08)
r²SCAN+rVV10 gap: 2.256 eV, spread 0.024 (2.253)
r²SCAN+rVV10 direct gap: 2.308 eV, spread 0.029 (2.305)
mean inverse hole mass: 0.29 per electron mass, spread 0.01 (0.29)
mean inverse electron mass: 0.31 per electron mass, spread 0.03 (0.30)

Polymorph S542 at 100 K, from its state S530 alone, its lowest in free energy:
volume: 35.11 Å³/atom
r²SCAN+rVV10 gap: 2.170 eV
r²SCAN+rVV10 direct gap: 2.215 eV
mean inverse hole mass: 0.30 per electron mass
mean inverse electron mass: 0.23 per electron mass

Polymorph S542 at 200 K, from its state S542 alone, its lowest in free energy:
volume: 35.13 Å³/atom
r²SCAN+rVV10 gap: 2.207 eV
r²SCAN+rVV10 direct gap: 2.261 eV
mean inverse hole mass: 0.31 per electron mass
mean inverse electron mass: 0.25 per electron mass

Polymorph S542 at 300 K, from its state S542 alone, its lowest in free energy:
volume: 35.13 Å³/atom
r²SCAN+rVV10 gap: 2.207 eV
r²SCAN+rVV10 direct gap: 2.261 eV
mean inverse hole mass: 0.31 per electron mass
mean inverse electron mass: 0.25 per electron mass

Polymorph S542 at 450 K, from its state S542 alone, its lowest in free energy:
volume: 35.13 Å³/atom
r²SCAN+rVV10 gap: 2.207 eV
r²SCAN+rVV10 direct gap: 2.261 eV
mean inverse hole mass: 0.31 per electron mass
mean inverse electron mass: 0.25 per electron mass

Polymorph S542 at 600 K, from its state S542 alone, its lowest in free energy:
volume: 35.13 Å³/atom
r²SCAN+rVV10 gap: 2.207 eV
r²SCAN+rVV10 direct gap: 2.261 eV
mean inverse hole mass: 0.31 per electron mass
mean inverse electron mass: 0.25 per electron mass

Polymorph S542 at 750 K, from its state S542 alone, its lowest in free energy:
volume: 35.13 Å³/atom
r²SCAN+rVV10 gap: 2.207 eV
r²SCAN+rVV10 direct gap: 2.261 eV
mean inverse hole mass: 0.31 per electron mass
mean inverse electron mass: 0.25 per electron mass

Polymorph S542 at 900 K, from its state S542 alone, its lowest in free energy:
volume: 35.13 Å³/atom
r²SCAN+rVV10 gap: 2.207 eV
r²SCAN+rVV10 direct gap: 2.261 eV
mean inverse hole mass: 0.31 per electron mass
mean inverse electron mass: 0.25 per electron mass

Polymorph S542 at 1050 K, from its state S542 alone, its lowest in free energy:
volume: 35.13 Å³/atom
r²SCAN+rVV10 gap: 2.207 eV
r²SCAN+rVV10 direct gap: 2.261 eV
mean inverse hole mass: 0.31 per electron mass
mean inverse electron mass: 0.25 per electron mass

Polymorph S542 at 1200 K, from its state S542 alone, its lowest in free energy:
volume: 35.13 Å³/atom
r²SCAN+rVV10 gap: 2.207 eV
r²SCAN+rVV10 direct gap: 2.261 eV
mean inverse hole mass: 0.31 per electron mass
mean inverse electron mass: 0.25 per electron mass

Polymorph S542 at 1500 K, from its state S542 alone, its lowest in free energy:
volume: 35.13 Å³/atom
r²SCAN+rVV10 gap: 2.207 eV
r²SCAN+rVV10 direct gap: 2.261 eV
mean inverse hole mass: 0.31 per electron mass
mean inverse electron mass: 0.25 per electron mass

Polymorph S542 at 1800 K, from its state S542 alone, its lowest in free energy:
volume: 35.13 Å³/atom
r²SCAN+rVV10 gap: 2.207 eV
r²SCAN+rVV10 direct gap: 2.261 eV
mean inverse hole mass: 0.31 per electron mass
mean inverse electron mass: 0.25 per electron mass

Polymorph F3 at 100 K: F3-1 100%. That is 1.0 effective orderings, and DFT moved under 0.05% of the weight.
volume: 34.25 Å³/atom, spread 0.02 (34.25)
r²SCAN+rVV10 gap: 2.359 eV, spread 0.003 (2.358)
r²SCAN+rVV10 direct gap: 2.403 eV, spread 0.002 (2.403)
mean inverse hole mass: 0.56 per electron mass, spread 0.00 (0.56)
mean inverse electron mass: 0.69 per electron mass, spread 0.00 (0.69)

Polymorph F3 at 200 K: F3-1 91%, F3-361 9.2%. That is 1.2 effective orderings, and DFT moved 1.5% of the weight.
volume: 34.34 Å³/atom, spread 0.27 (34.32)
r²SCAN+rVV10 gap: 2.371 eV, spread 0.039 (2.369)
r²SCAN+rVV10 direct gap: 2.413 eV, spread 0.029 (2.411)
mean inverse hole mass: 0.58 per electron mass, spread 0.05 (0.58)
mean inverse electron mass: 0.67 per electron mass, spread 0.05 (0.67)

Polymorph F3 at 300 K: F3-1 67%, F3-361 32%. That is 1.8 effective orderings, and DFT moved 2.7% of the weight.
volume: 34.56 Å³/atom, spread 0.44 (34.53)
r²SCAN+rVV10 gap: 2.403 eV, spread 0.064 (2.399)
r²SCAN+rVV10 direct gap: 2.436 eV, spread 0.048 (2.433)
mean inverse hole mass: 0.61 per electron mass, spread 0.07 (0.61)
mean inverse electron mass: 0.62 per electron mass, spread 0.09 (0.63)

Polymorph F3 at 450 K: F3-361 59%, F3-1 36%, F3-596 4.5%. That is 2.1 effective orderings, and DFT moved 2.5% of the weight.
volume: 34.87 Å³/atom, spread 0.48 (34.86)
r²SCAN+rVV10 gap: 2.445 eV, spread 0.066 (2.443)
r²SCAN+rVV10 direct gap: 2.468 eV, spread 0.049 (2.466)
mean inverse hole mass: 0.66 per electron mass, spread 0.08 (0.65)
mean inverse electron mass: 0.57 per electron mass, spread 0.09 (0.57)

Polymorph F3 at 600 K: F3-361 62%, F3-1 18%, F3-596 17%, F3-814 2.7%. That is 2.2 effective orderings, and DFT moved 3.5% of the weight.
volume: 35.09 Å³/atom, spread 0.44 (35.10)
r²SCAN+rVV10 gap: 2.467 eV, spread 0.061 (2.464)
r²SCAN+rVV10 direct gap: 2.482 eV, spread 0.049 (2.479)
mean inverse hole mass: 0.68 per electron mass, spread 0.08 (0.68)
mean inverse electron mass: 0.53 per electron mass, spread 0.07 (0.53)

Polymorph F3 at 750 K: F3-361 50%, F3-596 29%, F3-814 12%, F3-1 8.8%. That is 2.8 effective orderings, and DFT moved 5.2% of the weight.
volume: 35.21 Å³/atom, spread 0.40 (35.21)
r²SCAN+rVV10 gap: 2.463 eV, spread 0.074 (2.455)
r²SCAN+rVV10 direct gap: 2.475 eV, spread 0.067 (2.467)
mean inverse hole mass: 0.69 per electron mass, spread 0.11 (0.70)
mean inverse electron mass: 0.51 per electron mass, spread 0.05 (0.51)

Polymorph F3 at 900 K: F3-361 36%, F3-596 34%, F3-814 26%, F3-1 4.3%. That is 3.2 effective orderings, and DFT moved 6.2% of the weight.
volume: 35.23 Å³/atom, spread 0.38 (35.21)
r²SCAN+rVV10 gap: 2.441 eV, spread 0.093 (2.429)
r²SCAN+rVV10 direct gap: 2.452 eV, spread 0.087 (2.440)
mean inverse hole mass: 0.72 per electron mass, spread 0.14 (0.74)
mean inverse electron mass: 0.51 per electron mass, spread 0.04 (0.51)

Polymorph F3 at 1050 K: F3-814 42%, F3-596 33%, F3-361 24%, F3-1 2.2%. That is 3.0 effective orderings, and DFT moved 6.2% of the weight.
volume: 35.19 Å³/atom, spread 0.38 (35.16)
r²SCAN+rVV10 gap: 2.412 eV, spread 0.104 (2.400)
r²SCAN+rVV10 direct gap: 2.424 eV, spread 0.097 (2.412)
mean inverse hole mass: 0.76 per electron mass, spread 0.16 (0.78)
mean inverse electron mass: 0.51 per electron mass, spread 0.03 (0.51)

Polymorph F3 at 1200 K: F3-814 55%, F3-596 28%, F3-361 16%, F3-1 1.2%. That is 2.5 effective orderings, and DFT moved 5.3% of the weight.
volume: 35.13 Å³/atom, spread 0.37 (35.11)
r²SCAN+rVV10 gap: 2.386 eV, spread 0.105 (2.375)
r²SCAN+rVV10 direct gap: 2.398 eV, spread 0.098 (2.388)
mean inverse hole mass: 0.80 per electron mass, spread 0.16 (0.82)
mean inverse electron mass: 0.51 per electron mass, spread 0.02 (0.51)

Polymorph F3 at 1500 K: F3-814 73%, F3-596 19%, F3-361 7.2%. That is 1.7 effective orderings, and DFT moved 3.1% of the weight.
volume: 35.04 Å³/atom, spread 0.32 (35.02)
r²SCAN+rVV10 gap: 2.348 eV, spread 0.094 (2.341)
r²SCAN+rVV10 direct gap: 2.362 eV, spread 0.088 (2.356)
mean inverse hole mass: 0.85 per electron mass, spread 0.14 (0.86)
mean inverse electron mass: 0.51 per electron mass, spread 0.02 (0.51)

Polymorph F3 at 1800 K: F3-814 83%, F3-596 13%, F3-361 3.8%. That is 1.4 effective orderings, and DFT moved 1.8% of the weight.
volume: 34.98 Å³/atom, spread 0.28 (34.96)
r²SCAN+rVV10 gap: 2.327 eV, spread 0.079 (2.323)
r²SCAN+rVV10 direct gap: 2.343 eV, spread 0.074 (2.339)
mean inverse hole mass: 0.88 per electron mass, spread 0.12 (0.89)
mean inverse electron mass: 0.51 per electron mass, spread 0.01 (0.51)

Polymorph S620 at 100 K, from its state S620 alone, its lowest in free energy:
volume: 34.96 Å³/atom
r²SCAN+rVV10 gap: 2.272 eV
r²SCAN+rVV10 direct gap: 2.308 eV
mean inverse hole mass: 0.23 per electron mass
mean inverse electron mass: 0.15 per electron mass

Polymorph S620 at 200 K, from its state S620 alone, its lowest in free energy:
volume: 34.96 Å³/atom
r²SCAN+rVV10 gap: 2.272 eV
r²SCAN+rVV10 direct gap: 2.308 eV
mean inverse hole mass: 0.23 per electron mass
mean inverse electron mass: 0.15 per electron mass

Polymorph S620 at 300 K, from its state S620 alone, its lowest in free energy:
volume: 34.96 Å³/atom
r²SCAN+rVV10 gap: 2.272 eV
r²SCAN+rVV10 direct gap: 2.308 eV
mean inverse hole mass: 0.23 per electron mass
mean inverse electron mass: 0.15 per electron mass

Polymorph S620 at 450 K, from its state S620 alone, its lowest in free energy:
volume: 34.96 Å³/atom
r²SCAN+rVV10 gap: 2.272 eV
r²SCAN+rVV10 direct gap: 2.308 eV
mean inverse hole mass: 0.23 per electron mass
mean inverse electron mass: 0.15 per electron mass

Polymorph S620 at 600 K, from its state S620 alone, its lowest in free energy:
volume: 34.96 Å³/atom
r²SCAN+rVV10 gap: 2.272 eV
r²SCAN+rVV10 direct gap: 2.308 eV
mean inverse hole mass: 0.23 per electron mass
mean inverse electron mass: 0.15 per electron mass

Polymorph S620 at 750 K, from its state S620 alone, its lowest in free energy:
volume: 34.96 Å³/atom
r²SCAN+rVV10 gap: 2.272 eV
r²SCAN+rVV10 direct gap: 2.308 eV
mean inverse hole mass: 0.23 per electron mass
mean inverse electron mass: 0.15 per electron mass

Polymorph S620 at 900 K, from its state S644 alone, its lowest in free energy:
volume: 35.07 Å³/atom
r²SCAN+rVV10 gap: 2.205 eV
r²SCAN+rVV10 direct gap: 2.249 eV
mean inverse hole mass: 0.27 per electron mass
mean inverse electron mass: 0.19 per electron mass

Polymorph S620 at 1050 K, from its state S644 alone, its lowest in free energy:
volume: 35.07 Å³/atom
r²SCAN+rVV10 gap: 2.205 eV
r²SCAN+rVV10 direct gap: 2.249 eV
mean inverse hole mass: 0.27 per electron mass
mean inverse electron mass: 0.19 per electron mass

Polymorph S620 at 1200 K, from its state S644 alone, its lowest in free energy:
volume: 35.07 Å³/atom
r²SCAN+rVV10 gap: 2.205 eV
r²SCAN+rVV10 direct gap: 2.249 eV
mean inverse hole mass: 0.27 per electron mass
mean inverse electron mass: 0.19 per electron mass

Polymorph S620 at 1500 K, from its state S644 alone, its lowest in free energy:
volume: 35.07 Å³/atom
r²SCAN+rVV10 gap: 2.205 eV
r²SCAN+rVV10 direct gap: 2.249 eV
mean inverse hole mass: 0.27 per electron mass
mean inverse electron mass: 0.19 per electron mass

Polymorph S620 at 1800 K, from its state S644 alone, its lowest in free energy:
volume: 35.07 Å³/atom
r²SCAN+rVV10 gap: 2.205 eV
r²SCAN+rVV10 direct gap: 2.249 eV
mean inverse hole mass: 0.27 per electron mass
mean inverse electron mass: 0.19 per electron mass

Polymorph S628, which is taken as one ordered structure:
volume: 33.99 Å³/atom
r²SCAN+rVV10 gap: 2.595 eV
r²SCAN+rVV10 direct gap: 2.612 eV
mean inverse hole mass: 0.22 per electron mass
mean inverse electron mass: 0.12 per electron mass

Polymorph S619, which is taken as one ordered structure:
volume: 33.55 Å³/atom
r²SCAN+rVV10 gap: 2.519 eV
r²SCAN+rVV10 direct gap: 2.529 eV
mean inverse hole mass: 0.28 per electron mass
mean inverse electron mass: 0.04 per electron mass

Polymorph S612, which is taken as one ordered structure:
volume: 33.92 Å³/atom
r²SCAN+rVV10 gap: 2.645 eV
r²SCAN+rVV10 direct gap: 2.703 eV
mean inverse hole mass: 0.43 per electron mass
mean inverse electron mass: 0.41 per electron mass

Polymorph S639, which is taken as one ordered structure:
volume: 34.46 Å³/atom
r²SCAN+rVV10 gap: 2.571 eV
r²SCAN+rVV10 direct gap: 2.574 eV
mean inverse hole mass: 0.03 per electron mass
mean inverse electron mass: 0.16 per electron mass

Polymorph S1569, which is taken as one ordered structure:
volume: 33.64 Å³/atom
r²SCAN+rVV10 gap: 2.404 eV
r²SCAN+rVV10 direct gap: 2.429 eV
mean inverse hole mass: 0.34 per electron mass
mean inverse electron mass: 0.14 per electron mass

Polymorph S1022, which is taken as one ordered structure, from its state S1362:
volume: 36.44 Å³/atom
r²SCAN+rVV10 gap: 2.724 eV
r²SCAN+rVV10 direct gap: 2.734 eV
mean inverse hole mass: 0.04 per electron mass
mean inverse electron mass: 0.18 per electron mass

The average r²SCAN+rVV10 gap of polymorph F1 at 300 K, as each ordering's share times its value:
F1-117: 0.5928 × 2.261 = 1.3406
F1-1: 0.3441 × 2.266 = 0.7799
F1-771: 0.0621 × 2.280 = 0.1416
F1-1341: 0.0010 × 2.291 = 0.0022
The sum is 2.2642 over shares of 1.0000, which gives 2.264 eV.

The average r²SCAN+rVV10 gap of polymorph F1 at 900 K, as each ordering's share times its value:
F1-1341: 0.5128 × 2.291 = 1.1746
F1-771: 0.2855 × 2.280 = 0.6509
F1-2238: 0.1264 × 2.239 = 0.2830
F1-117: 0.0714 × 2.261 = 0.1614
F1-1: 0.0039 × 2.266 = 0.0089
The sum is 2.2789 over shares of 1.0000, which gives 2.279 eV.

The average r²SCAN+rVV10 gap of polymorph F3 at 300 K, as each ordering's share times its value:
F3-1: 0.6734 × 2.358 = 1.5882
F3-361: 0.3249 × 2.494 = 0.8104
F3-596: 0.0018 × 2.510 = 0.0045
The sum is 2.4031 over shares of 1.0001, which gives 2.403 eV.

The average r²SCAN+rVV10 gap of polymorph F3 at 900 K, as each ordering's share times its value:
F3-361: 0.3562 × 2.494 = 0.8885
F3-596: 0.3412 × 2.510 = 0.8563
F3-814: 0.2591 × 2.292 = 0.5938
F3-1: 0.0434 × 2.358 = 0.1024
The sum is 2.4410 over shares of 0.9999, which gives 2.441 eV.

The mean density of states of polymorph F1 at 300 K, per eV and atom, every 0.2 eV from -8 eV, with each ordering's valence top or Fermi level at 0:
0.00 0.00 0.00 0.00 0.00 0.00 0.00 0.00 0.00 0.00 0.00 0.00 0.00 0.00 0.00 0.03 0.49 1.01 0.58 0.41 0.52 0.27 0.43 0.39 0.60 0.67 0.77 0.99 1.08 1.26 1.41 1.44 1.47 1.51 1.47 1.54 1.43 1.19 1.00 0.54 0.24 0.02 0.00 0.00 0.00 0.00 0.00 0.00 0.00 0.00 0.00 0.12 0.38 0.40 0.62 0.65 0.42 0.15 0.05 0.23 0.21 0.31 0.36 0.47 0.47 0.33 0.38 0.43 0.22 0.03 0.10 0.26 0.26 0.35 0.58 0.67 0.48 0.46 0.70 0.85 0.91

The mean density of states of polymorph F1 at 900 K, per eV and atom, every 0.2 eV from -8 eV, with each ordering's valence top or Fermi level at 0:
0.00 0.00 0.00 0.00 0.00 0.00 0.00 0.00 0.00 0.00 0.00 0.00 0.00 0.00 0.00 0.04 0.48 0.98 0.62 0.42 0.50 0.24 0.36 0.34 0.54 0.57 0.80 0.98 1.15 1.33 1.38 1.36 1.47 1.50 1.51 1.56 1.43 1.29 1.08 0.57 0.24 0.02 0.00 0.00 0.00 0.00 0.00 0.00 0.00 0.00 0.00 0.10 0.41 0.43 0.47 0.70 0.42 0.20 0.07 0.23 0.15 0.32 0.35 0.41 0.52 0.33 0.34 0.42 0.30 0.06 0.07 0.21 0.29 0.36 0.62 0.68 0.44 0.46 0.68 0.82 0.91

The mean density of states of polymorph F3 at 300 K, per eV and atom, every 0.2 eV from -8 eV, with each ordering's valence top or Fermi level at 0:
0.00 0.00 0.00 0.00 0.00 0.00 0.00 0.00 0.00 0.00 0.00 0.00 0.00 0.00 0.00 0.01 0.30 0.74 1.01 0.76 0.40 0.27 0.38 0.32 0.50 0.50 0.66 0.72 0.93 1.15 1.27 1.39 1.47 1.46 1.65 1.81 1.67 1.36 0.99 0.71 0.32 0.02 0.00 0.00 0.00 0.00 0.00 0.00 0.00 0.00 0.00 0.00 0.10 0.38 0.45 0.76 0.78 0.48 0.13 0.01 0.00 0.02 0.24 0.29 0.55 0.33 0.40 0.35 0.42 0.43 0.38 0.50 0.44 0.46 0.41 0.39 0.38 0.59 0.71 0.78 0.82

The mean density of states of polymorph F3 at 900 K, per eV and atom, every 0.2 eV from -8 eV, with each ordering's valence top or Fermi level at 0:
0.00 0.00 0.00 0.00 0.00 0.00 0.00 0.00 0.00 0.00 0.00 0.00 0.00 0.00 0.00 0.06 0.39 0.88 0.99 0.67 0.29 0.18 0.34 0.33 0.43 0.53 0.69 0.79 1.04 1.18 1.28 1.40 1.53 1.57 1.65 1.79 1.63 1.28 0.95 0.63 0.23 0.01 0.00 0.00 0.00 0.00 0.00 0.00 0.00 0.00 0.00 0.02 0.14 0.36 0.55 0.82 0.75 0.42 0.05 0.00 0.00 0.08 0.26 0.25 0.48 0.37 0.35 0.38 0.43 0.45 0.45 0.50 0.43 0.49 0.40 0.36 0.38 0.61 0.73 0.78 0.82

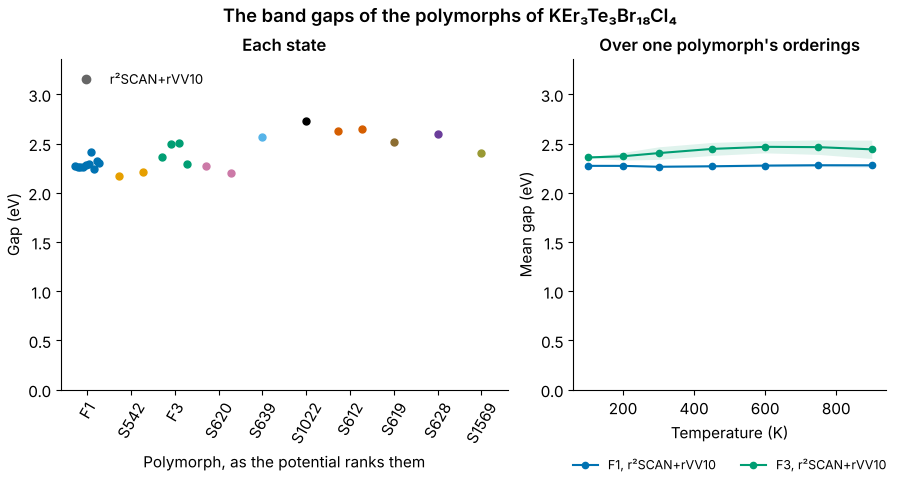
Left, the gaps of each polymorph's states that have DFT; in r²SCAN+rVV10 F1 has 2.24 to 2.41 eV, counting the cell that began quasirandom. Right, each polymorph with shared sites averaged over its own static orderings alone, with their spread shaded. In r²SCAN+rVV10 F1 has 2.26 eV at 300 K and 2.28 at 900 K; F3 has 2.40 eV at 300 K and 2.44 at 900 K.

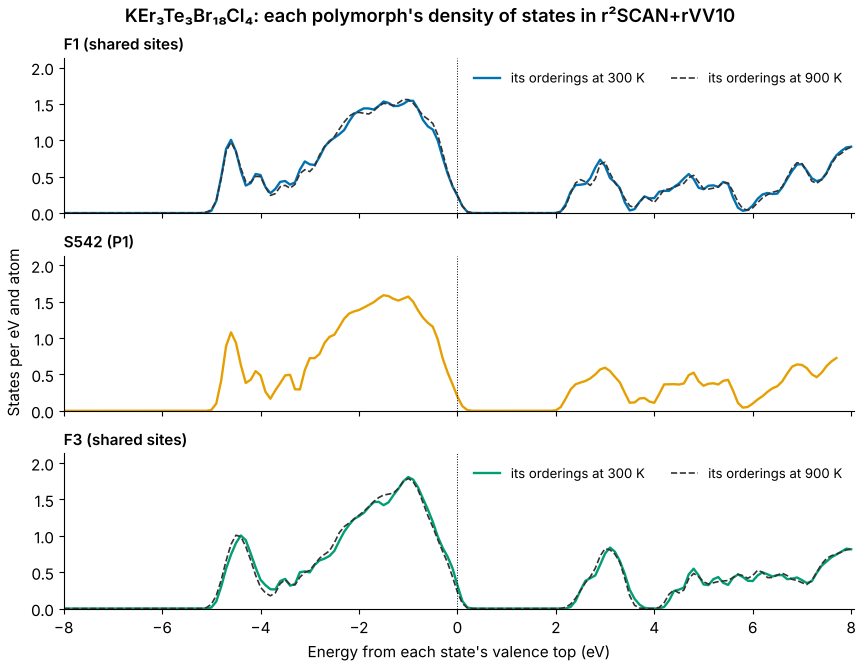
The density of states of F1, S542 and F3, the lowest 3 polymorphs in the potential at 300 K that have DFT. F1 and F3 are each averaged over its own static orderings, as weighted at 300 and 900 K. Each state's valence top is put at 0, and each is smeared by 0.1 eV.
